# Permittivity and Born charges: Mg5V4SeS12, polymorph S721

The nominal charges in Mg5V4SeS12 are Mg +2, V +4, Se -2 and S -2.

## The electrons' response

A steady field polarises the electrons while the nuclei stay where they are. Density-functional perturbation theory gives that response, local fields included, here in HSE06 in our DFT code, starting from a mesh of 4×4×3 k-points. The cell is the one that was relaxed for the vibrations, in r²SCAN+rVV10 with a Hubbard U of 4.3 eV on V, and the axes are its Cartesian ones. The gap in this run is 1.07 eV. Our DFT code warns that this mesh is coarse for a field, which can put ε∞ off by several percent.

It printed the following, with the sites numbered from 0 in the order Mg1, Mg2, Mg3, Mg4, Mg5, S1, S2, S3, S4, S5, S6, S7, S8, S9, S10, S11, S12, V1, V2, V3, V4, Se1.

```
  ε∞ (high-frequency dielectric tensor):
        8.127796    -0.127553     0.030615
       -0.127610     6.946345     0.024002
        0.030630     0.024091     5.592054
  Born effective charges Z* (e; rows j = field, columns β = displacement):
    site 0:
         2.47122    0.04965    0.04976
         0.01482    1.44677   -0.12072
         0.00220    0.15504    3.62606
    site 1:
         1.96861    0.03990    0.03869
        -0.01278    1.58076    0.01883
         0.00703    0.12279    3.76679
    site 2:
         2.40806   -0.03040   -0.05310
        -0.01731    3.22403   -0.40207
         0.03409   -0.34283    1.69656
    site 3:
         2.60280   -0.03715   -0.05010
        -0.01823    3.20334   -0.24087
         0.01197   -0.27363    1.75980
    site 4:
         2.32212    0.02147    0.03979
         0.01020    3.28532   -0.36009
        -0.03387   -0.31272    1.70346
    site 5:
        -2.49971    0.02338    0.06723
         0.03604   -2.44698    0.08667
        -0.01245   -0.00069   -1.67929
    site 6:
        -1.24926    0.20869   -0.18072
        -0.28258   -1.35818    0.18009
        -0.03498    0.32654   -1.25778
    site 7:
        -3.00727    0.02497   -0.03039
         0.03493   -1.61542   -0.02919
         0.06361   -0.19603   -1.72037
    site 8:
        -2.10009    0.02946   -0.05416
        -0.00631   -1.95667    0.14782
         0.00741    0.21076   -2.10271
    site 9:
        -1.27502   -0.23049    0.13649
         0.20466   -1.33310    0.10055
         0.01003    0.29195   -1.30714
    site 10:
        -2.71528   -0.24530    0.29635
        -0.31862   -2.03335   -0.29572
         0.20534   -0.26183   -1.77490
    site 11:
        -2.63707    0.06686    0.02006
         0.05761   -1.49130   -0.08610
        -0.03970   -0.01811   -1.70704
    site 12:
        -2.62430   -0.07798   -0.13719
        -0.00877   -1.58653    0.32037
        -0.03599    0.18834   -1.83947
    site 13:
        -3.06916   -0.02080   -0.04174
        -0.01250   -1.58336   -0.08588
        -0.07424   -0.20858   -1.53769
    site 14:
        -2.67823    0.20403   -0.33833
         0.31739   -2.08091   -0.21646
        -0.26602   -0.22550   -1.67405
    site 15:
        -2.10837   -0.02782    0.02347
         0.00652   -1.96547    0.15174
        -0.01428    0.20448   -2.01782
    site 16:
        -3.93536    0.12144   -0.12194
         0.17080   -3.28294   -0.02456
        -0.07453   -0.00714   -1.56893
    site 17:
         4.99720   -0.09813   -0.19239
        -0.08571    1.80648    0.12416
        -0.11729    0.03243    1.87517
    site 18:
         4.03282   -0.12468    0.66682
        -0.03667    1.91974    0.45295
         0.63735    0.39338    2.33525
    site 19:
         4.20848    0.13453    0.24611
         0.07960    1.57506    0.14928
         0.14643    0.11930    1.82872
    site 20:
         4.47552    0.07027   -0.40200
        -0.11379    1.79733    0.26145
        -0.41061    0.22753    2.16432
    site 21:
         0.41230   -0.10190    0.01730
        -0.01930    2.89537   -0.13224
        -0.01150   -0.42547   -0.56893
  Z* charge neutrality: 1.493e-4 e pre-enforcement
```

The principal values of the electronic permittivity ε∞ are 5.591, 6.933 and 8.142, with a mean of 6.889. Their square roots, 2.365, 2.633 and 2.853, are the refractive indices well below the gap and above the vibrations.

The log of the vibrations tells of the spins and the U.

With spin, this code has no perturbation theory for an electric field in r²SCAN, so that is in the hybrid HSE06, without a U, on the same structure and in the same spin order.

## Born charges

A Born charge Z*(αβ) is the dipole along α that appears for each Å that the atom moves along β, which is also the force along β in a field along α. The charges have to sum to zero over the cell. Our DFT code's raw ones missed that by 0.00015 e, which it took off itself. The printed tensors come to the following in e, for one atom of each site:

| Site | Atoms | Mean | Principal values of the symmetric part |
| --- | --- | --- | --- |
| Mg1 | 1 | 2.515 | 1.45 2.47 3.63 |
| Mg2 | 1 | 2.439 | 1.58 1.97 3.77 |
| Mg3 | 1 | 2.443 | 1.61 2.41 3.31 |
| Mg4 | 1 | 2.522 | 1.71 2.60 3.25 |
| Mg5 | 1 | 2.437 | 1.63 2.32 3.35 |
| S1 | 1 | -2.209 | -2.51 -2.44 -1.68 |
| S2 | 1 | -1.288 | -1.57 -1.29 -1.00 |
| S3 | 1 | -2.114 | -3.01 -1.79 -1.54 |
| S4 | 1 | -2.053 | -2.23 -2.09 -1.84 |
| S5 | 1 | -1.305 | -1.53 -1.27 -1.11 |
| S6 | 1 | -2.175 | -2.84 -2.20 -1.49 |
| S7 | 1 | -1.945 | -2.64 -1.72 -1.48 |
| S8 | 1 | -2.017 | -2.63 -1.99 -1.42 |
| S9 | 1 | -2.063 | -3.07 -1.71 -1.41 |
| S10 | 1 | -2.144 | -2.82 -2.16 -1.46 |
| S11 | 1 | -2.031 | -2.17 -2.11 -1.81 |
| S12 | 1 | -2.929 | -3.97 -3.25 -1.56 |
| V1 | 1 | 2.893 | 1.76 1.92 5.01 |
| V2 | 1 | 2.763 | 1.58 2.45 4.26 |
| V3 | 1 | 2.537 | 1.52 1.87 4.23 |
| V4 | 1 | 2.812 | 1.66 2.23 4.55 |
| Se1 | 1 | 0.913 | -0.59 0.41 2.92 |

The mean Born charges are +2.47 on Mg (nominally +2), -2.02 on S (nominally -2), +2.75 on V (nominally +4) and +0.91 on Se (nominally -2). A Born charge differs from the ion's own charge because electrons shift along the bonds as their lengths change. The nominal charges are only those assumed for the formula, and needn't be the ions' own.

## The lattice's part

In a slow field the ions move too, along the modes that were calculated for the vibrations at Γ. A mode with the mass-weighted eigenvector e has the dipole p(α) = Σ Z*(αβ) e(β)/√m, summed over the atoms, and adds 4π(e²/4πε₀) p(α) p(β)/(V ω²) to the permittivity, where e²/4πε₀ = 14.400 eV Å.

For the mode that adds most, at 115 cm⁻¹ (A), |p|² is 0.26765 e²/amu, ω² is 0.04875 eV/Å²/amu and V is 428.01 Å³. So it adds 4π × 14.400 × 0.26765/(428.01 × 0.04875) = 2.321 to the trace, or 0.774 to the mean. All the real modes that carry a dipole follow.

| cm⁻¹ | Symmetry | Dipole p (e/√amu) | Δε xx | yy | zz | yz | xz | xy | Mean |
| --- | --- | --- | --- | --- | --- | --- | --- | --- | --- |
| 75.2 | A | 0.2001 0.0077 -0.0173 | 0.815 | 0.001 | 0.006 | -0.003 | -0.070 | 0.031 | 0.274 |
| 85.9 | A | -0.0249 -0.1102 -0.1115 | 0.010 | 0.189 | 0.193 | 0.191 | 0.043 | 0.043 | 0.131 |
| 96.9 | A | 0.0968 0.3459 -0.2031 | 0.115 | 1.466 | 0.505 | -0.861 | -0.241 | 0.410 | 0.695 |
| 99.2 | A | -0.1259 -0.1547 -0.1838 | 0.185 | 0.280 | 0.395 | 0.332 | 0.271 | 0.228 | 0.287 |
| 106.3 | A | -0.2572 0.1008 0.0220 | 0.673 | 0.103 | 0.005 | 0.023 | -0.058 | -0.264 | 0.261 |
| 115.1 | A | -0.4242 0.2947 -0.0291 | 1.561 | 0.753 | 0.007 | -0.074 | 0.107 | -1.084 | 0.774 |
| 116.2 | A | 0.0106 -0.0520 0.0434 | 0.001 | 0.023 | 0.016 | -0.019 | 0.004 | -0.005 | 0.013 |
| 124.1 | A | -0.0421 -0.0295 0.0424 | 0.013 | 0.007 | 0.013 | -0.009 | -0.013 | 0.009 | 0.011 |
| 127.1 | A | 0.1932 0.4088 -0.1056 | 0.266 | 1.190 | 0.079 | -0.307 | -0.145 | 0.562 | 0.512 |
| 129.5 | A | -0.0096 0.3387 -0.1266 | 0.001 | 0.786 | 0.110 | -0.294 | 0.008 | -0.022 | 0.299 |
| 139.6 | A | 0.0628 0.1578 -0.0721 | 0.023 | 0.147 | 0.031 | -0.067 | -0.027 | 0.058 | 0.067 |
| 142.7 | A | 0.0826 0.2638 0.2978 | 0.039 | 0.393 | 0.501 | 0.444 | 0.139 | 0.123 | 0.311 |
| 146.0 | A | 0.0489 -0.1364 0.0911 | 0.013 | 0.100 | 0.045 | -0.067 | 0.024 | -0.036 | 0.053 |
| 154.0 | A | 0.0150 0.0533 0.3549 | 0.001 | 0.014 | 0.610 | 0.092 | 0.026 | 0.004 | 0.208 |
| 162.4 | A | -0.1335 -0.1395 -0.1286 | 0.078 | 0.085 | 0.072 | 0.078 | 0.075 | 0.081 | 0.078 |
| 166.9 | A | -0.1990 0.1127 0.2105 | 0.164 | 0.052 | 0.183 | 0.098 | -0.173 | -0.093 | 0.133 |
| 171.9 | A | 0.2164 0.0584 -0.0511 | 0.182 | 0.013 | 0.010 | -0.012 | -0.043 | 0.049 | 0.069 |
| 173.7 | A | 0.1001 -0.0785 0.0369 | 0.038 | 0.023 | 0.005 | -0.011 | 0.014 | -0.030 | 0.022 |
| 178.0 | A | 0.0137 -0.0547 0.0735 | 0.001 | 0.011 | 0.020 | -0.015 | 0.004 | -0.003 | 0.010 |
| 182.7 | A | 0.1251 0.0762 -0.0886 | 0.054 | 0.020 | 0.027 | -0.023 | -0.038 | 0.033 | 0.034 |
| 187.0 | A | 0.3096 0.0456 -0.0010 | 0.315 | 0.007 | 0.000 | 0.000 | -0.001 | 0.046 | 0.107 |
| 188.0 | A | -0.1547 -0.0508 -0.1002 | 0.078 | 0.008 | 0.033 | 0.017 | 0.050 | 0.026 | 0.040 |
| 191.9 | A | -0.0319 0.3030 -0.0854 | 0.003 | 0.287 | 0.023 | -0.081 | 0.009 | -0.030 | 0.104 |
| 199.2 | A | 0.1969 -0.0828 -0.0607 | 0.112 | 0.020 | 0.011 | 0.015 | -0.035 | -0.047 | 0.048 |
| 206.8 | A | -0.0259 0.1790 0.1132 | 0.002 | 0.086 | 0.034 | 0.054 | -0.008 | -0.012 | 0.041 |
| 207.8 | A | -0.2094 -0.1584 0.0160 | 0.117 | 0.067 | 0.001 | -0.007 | -0.009 | 0.088 | 0.061 |
| 214.5 | A | 0.0762 0.0572 -0.1471 | 0.014 | 0.008 | 0.054 | -0.021 | -0.028 | 0.011 | 0.026 |
| 219.1 | A | 0.0878 0.1005 0.0071 | 0.018 | 0.024 | 0.000 | 0.002 | 0.002 | 0.021 | 0.014 |
| 226.0 | A | 0.2343 0.0742 0.0419 | 0.124 | 0.012 | 0.004 | 0.007 | 0.022 | 0.039 | 0.047 |
| 230.1 | A | 0.0698 -0.2149 0.0800 | 0.011 | 0.100 | 0.014 | -0.037 | 0.012 | -0.033 | 0.042 |
| 236.5 | A | 0.0170 0.0971 -0.3377 | 0.001 | 0.019 | 0.234 | -0.067 | -0.012 | 0.003 | 0.085 |
| 239.3 | A | -0.4435 0.1277 -0.0339 | 0.395 | 0.033 | 0.002 | -0.009 | 0.030 | -0.114 | 0.143 |
| 241.0 | A | -0.1286 -0.3226 -0.0651 | 0.033 | 0.206 | 0.008 | 0.042 | 0.017 | 0.082 | 0.082 |
| 246.4 | A | 0.0736 -0.1249 -0.1592 | 0.010 | 0.030 | 0.048 | 0.038 | -0.022 | -0.017 | 0.029 |
| 252.2 | A | 0.2275 0.3481 -0.4724 | 0.094 | 0.219 | 0.404 | -0.297 | -0.194 | 0.143 | 0.239 |
| 257.3 | A | -0.2802 0.1267 -0.5046 | 0.136 | 0.028 | 0.442 | -0.111 | 0.246 | -0.062 | 0.202 |
| 257.7 | A | 0.6366 0.1258 0.1025 | 0.702 | 0.027 | 0.018 | 0.022 | 0.113 | 0.139 | 0.249 |
| 261.7 | A | -1.0583 0.1923 0.0071 | 1.880 | 0.062 | 0.000 | 0.002 | -0.013 | -0.342 | 0.647 |
| 263.3 | A | -0.2153 -0.7090 -0.0242 | 0.077 | 0.834 | 0.001 | 0.028 | 0.009 | 0.253 | 0.304 |
| 273.8 | A | 0.2760 -0.4236 -0.0086 | 0.117 | 0.275 | 0.000 | 0.006 | -0.004 | -0.179 | 0.131 |
| 278.6 | A | 0.2483 0.1479 0.2551 | 0.091 | 0.032 | 0.096 | 0.056 | 0.094 | 0.054 | 0.073 |
| 281.8 | A | -0.0986 -0.2237 -0.0500 | 0.014 | 0.072 | 0.004 | 0.016 | 0.007 | 0.032 | 0.030 |
| 287.5 | A | -0.0023 -0.0283 0.0888 | 0.000 | 0.001 | 0.011 | -0.003 | 0.000 | 0.000 | 0.004 |
| 290.5 | A | -0.3859 0.0339 -0.0935 | 0.203 | 0.002 | 0.012 | -0.004 | 0.049 | -0.018 | 0.072 |
| 292.0 | A | -0.1341 0.0454 0.0790 | 0.024 | 0.003 | 0.008 | 0.005 | -0.014 | -0.008 | 0.012 |
| 294.6 | A | 0.9090 -0.0582 -0.1157 | 1.095 | 0.004 | 0.018 | 0.009 | -0.139 | -0.070 | 0.372 |
| 299.1 | A | -0.3492 0.1114 -0.0278 | 0.157 | 0.016 | 0.001 | -0.004 | 0.012 | -0.050 | 0.058 |
| 300.0 | A | -0.3055 -0.2821 -0.0792 | 0.119 | 0.102 | 0.008 | 0.029 | 0.031 | 0.110 | 0.076 |
| 306.2 | A | -0.0393 -0.6906 0.3878 | 0.002 | 0.585 | 0.184 | -0.328 | -0.019 | 0.033 | 0.257 |
| 309.8 | A | 0.0455 0.4412 -0.1724 | 0.002 | 0.233 | 0.036 | -0.091 | -0.009 | 0.024 | 0.090 |
| 311.4 | A | 0.5630 -0.0859 0.4660 | 0.376 | 0.009 | 0.258 | -0.047 | 0.311 | -0.057 | 0.214 |
| 315.9 | A | -0.1512 -0.1640 0.2141 | 0.026 | 0.031 | 0.053 | -0.040 | -0.037 | 0.029 | 0.037 |
| 320.5 | A | 0.4410 -0.1162 -0.1746 | 0.218 | 0.015 | 0.034 | 0.023 | -0.086 | -0.057 | 0.089 |
| 325.2 | A | 0.2049 0.1610 0.2477 | 0.046 | 0.028 | 0.067 | 0.043 | 0.055 | 0.036 | 0.047 |
| 328.7 | A | 0.7577 -0.1766 -0.3177 | 0.611 | 0.033 | 0.107 | 0.060 | -0.256 | -0.142 | 0.251 |
| 331.8 | A | -0.0090 0.2803 0.7139 | 0.000 | 0.082 | 0.532 | 0.209 | -0.007 | -0.003 | 0.205 |
| 339.8 | A | 0.0134 0.3013 -0.0612 | 0.000 | 0.090 | 0.004 | -0.018 | -0.001 | 0.004 | 0.031 |
| 343.8 | A | -0.1903 -0.0947 -0.1171 | 0.035 | 0.009 | 0.013 | 0.011 | 0.022 | 0.018 | 0.019 |
| 352.8 | A | -0.0441 -0.2467 0.2706 | 0.002 | 0.056 | 0.068 | -0.062 | -0.011 | 0.010 | 0.042 |
| 356.9 | A | 0.0333 0.1281 0.2071 | 0.001 | 0.015 | 0.039 | 0.024 | 0.006 | 0.004 | 0.018 |
| 360.8 | A | 0.0351 -0.1301 0.4236 | 0.001 | 0.015 | 0.158 | -0.049 | 0.013 | -0.004 | 0.058 |
| 380.2 | A | -0.0741 -0.2376 -0.2537 | 0.004 | 0.045 | 0.051 | 0.048 | 0.015 | 0.014 | 0.033 |
| 397.1 | A | -0.0084 0.3228 0.4506 | 0.000 | 0.076 | 0.148 | 0.106 | -0.003 | -0.002 | 0.075 |

With ε∞, the static permittivity is:

```
19.624  -0.060   0.153
-0.060  16.510  -0.889
 0.153  -0.889  11.668
```

Its principal values are 11.51, 16.67 and 19.63, with a mean of 15.93, of which the lattice gives 57%. It is the value at fixed cell shape, harmonic and at 0 K.

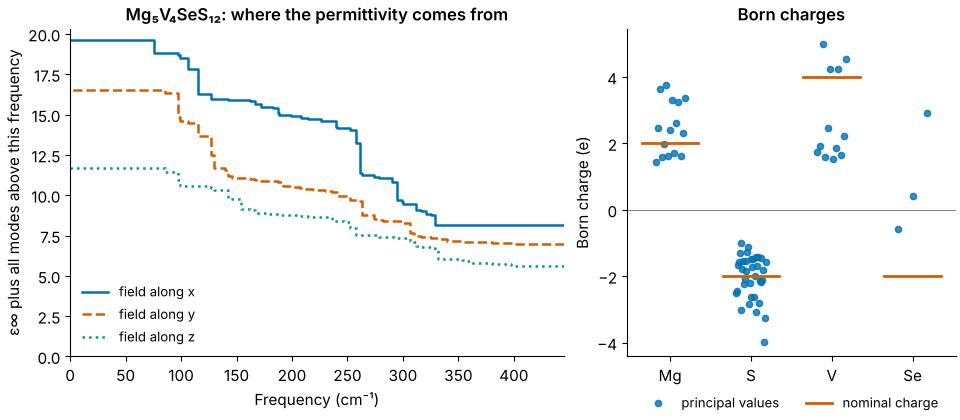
Left: the diagonal entries of the permittivity of polymorph S721 of Mg5V4SeS12, as ε∞ plus what each real polar mode adds, summed from the highest mode down, so that they reach the static values at zero frequency. Right: the three principal values of the Born charge of each site, by element.

## Longitudinal modes

A long longitudinal wave of polarisation carries its own field, which stiffens it. For a wave along the unit vector q, the dynamical matrix gains 4π(e²/4πε₀) (q·p)(q·p)′/(V q·ε∞·q) between any two polar modes. The table has the polar modes' frequencies in cm⁻¹, in order, without that field and for waves along each axis. A row needn't be one mode throughout, since the field mixes them.

| No field | q along x | q along y | q along z |
| --- | --- | --- | --- |
| 75.2 | 76.5 | 75.2 | 75.2 |
| 85.9 | 86.0 | 86.3 | 86.5 |
| 96.9 | 97.1 | 98.5 | 97.8 |
| 99.2 | 99.5 | 101.3 | 101.8 |
| 106.3 | 107.5 | 106.6 | 106.3 |
| 115.1 | 116.2 | 116.2 | 115.2 |
| 116.2 | 120.1 | 117.2 | 116.3 |
| 124.1 | 124.1 | 124.1 | 124.1 |
| 127.1 | 128.6 | 128.4 | 127.4 |
| 129.5 | 129.5 | 135.7 | 130.1 |
| 139.6 | 139.7 | 140.4 | 139.7 |
| 142.7 | 142.9 | 145.2 | 144.8 |
| 146.0 | 146.0 | 150.0 | 146.5 |
| 154.0 | 154.0 | 154.3 | 158.4 |
| 162.4 | 162.6 | 163.2 | 163.2 |
| 166.9 | 167.5 | 167.5 | 169.4 |
| 171.9 | 172.7 | 172.0 | 172.1 |
| 173.7 | 174.0 | 174.0 | 173.8 |
| 178.0 | 178.0 | 178.1 | 178.3 |
| 182.7 | 182.9 | 182.9 | 183.1 |
| 187.0 | 187.7 | 187.1 | 187.0 |
| 188.0 | 189.3 | 188.0 | 188.4 |
| 191.9 | 191.9 | 194.3 | 192.2 |
| 199.2 | 199.8 | 199.4 | 199.3 |
| 206.8 | 206.8 | 207.2 | 207.2 |
| 207.8 | 208.4 | 208.8 | 207.8 |
| 214.5 | 214.5 | 214.5 | 215.0 |
| 219.1 | 219.2 | 219.3 | 219.1 |
| 226.0 | 226.5 | 226.1 | 226.0 |
| 230.1 | 230.2 | 230.8 | 230.2 |
| 236.5 | 236.5 | 236.6 | 238.2 |
| 239.3 | 240.5 | 239.5 | 239.4 |
| 241.0 | 241.3 | 242.5 | 241.1 |
| 246.4 | 246.5 | 246.6 | 246.7 |
| 252.2 | 252.4 | 253.4 | 254.1 |
| 257.3 | 257.4 | 257.4 | 257.7 |
| 257.7 | 258.7 | 257.9 | 261.7 |
| 261.7 | 263.3 | 261.8 | 263.3 |
| 263.3 | 272.1 | 269.8 | 266.5 |
| 273.8 | 276.3 | 277.8 | 273.8 |
| 278.6 | 280.2 | 280.0 | 280.4 |
| 281.8 | 282.0 | 285.0 | 281.9 |
| 287.5 | 287.5 | 287.6 | 287.7 |
| 290.5 | 291.1 | 290.6 | 290.7 |
| 292.0 | 292.1 | 292.1 | 292.2 |
| 294.6 | 298.3 | 294.6 | 294.8 |
| 299.1 | 299.7 | 299.2 | 299.1 |
| 300.0 | 306.2 | 300.7 | 300.1 |
| 306.2 | 307.1 | 308.7 | 307.5 |
| 309.8 | 309.9 | 311.3 | 310.0 |
| 311.4 | 315.5 | 315.5 | 314.4 |
| 315.9 | 317.5 | 320.0 | 317.4 |
| 320.5 | 323.5 | 323.7 | 321.0 |
| 325.2 | 325.6 | 326.9 | 325.7 |
| 328.7 | 331.8 | 329.8 | 329.2 |
| 331.8 | 339.8 | 336.5 | 339.8 |
| 339.8 | 343.3 | 343.5 | 343.3 |
| 343.8 | 352.8 | 348.4 | 347.7 |
| 352.8 | 356.9 | 356.0 | 354.8 |
| 356.9 | 360.8 | 359.5 | 358.0 |
| 360.8 | 379.7 | 366.0 | 374.2 |
| 380.2 | 395.0 | 383.6 | 385.4 |
| 397.1 | 397.2 | 403.7 | 416.7 |

The Lyddane–Sachs–Teller relation checks the bookkeeping: the product of the squared frequencies with the field, over that without it, has to equal ε(0)/ε∞ along q. Along x the product is 2.414, and 19.624/8.128 = 2.414. Along y the product is 2.377, and 16.510/6.946 = 2.377. Along z the product is 2.086, and 11.668/5.592 = 2.086.

Over all directions the highest polar vibration reaches 419 cm⁻¹, against 397 without the field.

## Error bars

The response was calculated again on the same structure on a mesh of 3×3×2, to see how much rests on the k-points. That run printed:

```
  ε∞ (high-frequency dielectric tensor):
        7.950610    -0.134064     0.023286
       -0.134087     6.788663     0.014363
        0.023276     0.014376     5.522341
  Born effective charges Z* (e; rows j = field, columns β = displacement):
    site 0:
         2.47079    0.04812    0.05222
         0.01233    1.45262   -0.11568
         0.00036    0.14378    3.62210
    site 1:
         1.96857    0.03967    0.03956
        -0.01042    1.58305    0.01659
         0.00884    0.11701    3.76760
    site 2:
         2.40775   -0.03129   -0.05307
        -0.01852    3.22377   -0.39937
         0.03305   -0.34245    1.69431
    site 3:
         2.60194   -0.03910   -0.05177
        -0.01886    3.19512   -0.23725
         0.01210   -0.27877    1.75932
    site 4:
         2.32169    0.02110    0.04055
         0.01097    3.28487   -0.35732
        -0.03287   -0.31148    1.70201
    site 5:
        -2.49882    0.02303    0.06730
         0.03822   -2.45182    0.08070
        -0.01253   -0.00068   -1.68257
    site 6:
        -1.24807    0.21691   -0.17940
        -0.31784   -1.37386    0.17377
        -0.02772    0.31955   -1.25963
    site 7:
        -2.99101    0.02675   -0.02332
         0.03442   -1.62314   -0.02435
         0.05740   -0.18419   -1.69137
    site 8:
        -2.10053    0.02891   -0.05475
        -0.00605   -1.96299    0.14409
         0.00619    0.20303   -2.10553
    site 9:
        -1.26711   -0.24621    0.13089
         0.25878   -1.37364    0.09402
        -0.00459    0.29124   -1.31032
    site 10:
        -2.70349   -0.24636    0.29352
        -0.31719   -2.04358   -0.29194
         0.20040   -0.26649   -1.77702
    site 11:
        -2.63103    0.06394    0.02038
         0.05494   -1.49725   -0.08512
        -0.04560   -0.02116   -1.71149
    site 12:
        -2.61787   -0.07729   -0.14052
        -0.00789   -1.58671    0.31941
        -0.03591    0.19935   -1.84460
    site 13:
        -3.05202   -0.01611   -0.04178
        -0.00959   -1.58984   -0.08229
        -0.06769   -0.18758   -1.52173
    site 14:
        -2.66411    0.20303   -0.33680
         0.31776   -2.09070   -0.21576
        -0.25872   -0.22737   -1.67876
    site 15:
        -2.10902   -0.02910    0.02375
         0.00582   -1.96799    0.15099
        -0.01337    0.20131   -2.01440
    site 16:
        -3.96088    0.11794   -0.11999
         0.16814   -3.32365   -0.00351
        -0.07710    0.01218   -1.58384
    site 17:
         4.97495   -0.09789   -0.19417
        -0.08710    1.82294    0.12073
        -0.11870    0.01869    1.86069
    site 18:
         4.01605   -0.12624    0.67158
        -0.06167    1.95169    0.44368
         0.64738    0.39950    2.34633
    site 19:
         4.17297    0.13142    0.23900
         0.07842    1.59966    0.14876
         0.14646    0.11639    1.80656
    site 20:
         4.46993    0.08196   -0.39828
        -0.09257    1.82463    0.25012
        -0.41128    0.23453    2.18200
    site 21:
         0.43932   -0.09318    0.01508
        -0.03208    2.94678   -0.13027
        -0.00611   -0.43637   -0.55964
  Z* charge neutrality: 1.170e-4 e pre-enforcement
```

Its mean ε∞ is 6.7539, and its Born charges differ from the first run's by at most 0.055 e. Our DFT code warns that this run's mesh is coarse for a field.

The mean of ε∞ is 6.89 ± 0.14. Worked out again, it changes by 0.135 with the field's response from the other k-mesh.

The mean static permittivity is 15.93 ± 0.12. Worked out again, it changes by 0.043 with every frequency raised by 0.08%, as the tests moved the first frozen mode, with its noise added in quadrature; by 0.110 with the field's response from the other k-mesh. In quadrature those give 0.118.

By our DFT code's own warning the response is unsettled on its k-mesh, so the true error from the mesh may be several times these bars.

The error bars are numerical, and rounded up. They leave out the functional's own error, which is usually the larger, and all effects of temperature.




```
Our DFT code, HSE06 with spin, ε∞ and the Born charges: 22 atoms (P1 at rest), 3×3×2 k-points, 500 eV, 3.9 min on one NVIDIA GB200 GPU
Our DFT code, HSE06 with spin, ε∞ and the Born charges on the finer mesh: 22 atoms (P1 at rest), 4×4×3 k-points, 500 eV, 10.3 min on one NVIDIA GB200 GPU
```

## Limits

The static value is harmonic, at 0 K and fixed cell shape, and leaves out any conduction by ions or electrons.

Further known sources of error: a numerical error that none of the above covers; an incomplete relaxation; the mesh of k-points or wave vectors.
